# Adsorption of small molecules: Eu3LuMg, polymorph F2

Eu3LuMg is treated as an alloy, with no charges.

## Set-up

The slabs are cut from polymorph F2, in its state F2-1, as DFT relaxed it. Its indices are those of the surface energies.

The adsorption energy is E = E_both − E_slab − E_molecule, which is negative where the molecule binds. It bears on how the crystal takes to air, and on its use as a sensor or a catalyst.

The face is (001), on its best cut. It is the upper side of the (001) slab, whose other side differs and isn't searched. It is in a slab of 120 atoms whose surface cell is 11.01 by 11.39 Å at 90.0°, with one molecule in it. The sites are searched in PET-MAD, an open machine-learned potential trained on r²SCAN, with the D3 dispersion correction added. In each try the molecule is turned at random, lowered at a random place until it touches, and relaxed together with 0 of the slab's atoms. Those over 4 Å under the top are held. So are the magnetic atoms and their nearest neighbours, out to 1.15 times each one's shortest distance, where PET-OMat had relaxed them, since PET-MAD has no spin. Any binding to them is therefore unsure, in either direction. Water is also started split, as OH and H. A molecule counts as split if its own bonds have changed. After each try the molecule is taken away and the face relaxed again. If that lies over 0.05 eV under the clean face, the molecule has also set off a change of the face, and E_slab is the changed face's energy. A try doesn't count if it gains over 6 eV, if it only swaps an H with the slab, or if the molecule or a piece of it ends over 4.5 Å from the slab.

## The search

PET-MAD returned −371.7319 eV for the clean slab, and the following for the molecules alone.

| Molecule | Energy (eV) | Bonds (Å) |
| --- | --- | --- |
| H₂O | −15.3019 | O–H 0.96, O–H 0.96 |
| CO₂ | −24.7570 | C–O 1.16, C–O 1.16 |
| CO | −16.0395 | O–C 1.13 |
| NH₃ | −20.7768 | N–H 1.01, N–H 1.01, N–H 1.01 |

### H₂O

The contacts are the shortest distance from each of the molecule's elements to the slab, and name the molecule's atom first. The height is its mean above the face's outermost atom.

| Started | Ended | Energy (eV) | E_slab (eV) | Adsorption energy (eV) | Its bonds (Å) | Closest contacts (Å) | Height (Å) | Face's largest move (Å) | Counts |
| --- | --- | --- | --- | --- | --- | --- | --- | --- | --- |
| whole | split | −392.2260 | −371.7319 | −5.192 | O–H 1.05 | H–Eu 2.01, O–Eu 2.17 | 0.59 | 0.00 | yes, though still falling |
| split | split | −392.2104 | −371.7319 | −5.176 | O–H 1.05 | H–Eu 2.01, O–Eu 2.18 | 0.61 | 0.00 | yes |
| split | split | −392.2068 | −371.7319 | −5.173 | O–H 1.04 | H–Eu 2.00, O–Eu 2.19 | 0.60 | 0.00 | yes |
| split | split | −392.2057 | −371.7319 | −5.172 | O–H 1.05 | H–Eu 2.01, O–Eu 2.19 | 0.60 | 0.00 | yes |
| split | split | −392.2053 | −371.7319 | −5.171 | O–H 1.04 | H–Eu 2.15, O–Eu 2.21 | 0.46 | 0.00 | yes |
| split | split | −392.1981 | −371.7319 | −5.164 | O–H 1.00 | H–Eu 2.18, O–Mg 2.19 | 0.52 | 0.00 | yes |
| split | split | −392.1947 | −371.7319 | −5.161 | O–H 1.04 | H–Eu 2.14, O–Eu 2.20 | 0.46 | 0.00 | yes |
| split | split | −392.0451 | −371.7319 | −5.011 | O–H 1.05 | H–Eu 2.02, O–Eu 2.19 | 0.61 | 0.00 | yes |
| split | split | −392.0362 | −371.7319 | −5.002 | O–H 1.06 | H–Eu 2.05, O–Eu 2.17 | 0.61 | 0.00 | yes |
| split | split | −392.0292 | −371.7319 | −4.995 | O–H 1.06 | H–Eu 2.05, O–Eu 2.19 | 0.60 | 0.00 | yes |
| whole | split | −391.9359 | −371.7319 | −4.902 | O–H 1.04 | H–Mg 2.13, O–Eu 2.19 | 0.48 | 0.00 | yes |
| split | split | −391.9264 | −371.7319 | −4.893 | O–H 0.96 | H–Mg 2.02, O–Eu 2.07 | 0.41 | 0.00 | yes, though still falling |
| split | split | −391.3345 | −371.7319 | −4.301 | O–H 0.96 | H–Eu 1.93, O–Eu 2.19 | 1.37 | 0.00 | yes, though still falling |
| whole | split | −391.3050 | −371.7319 | −4.271 | none | H–Eu 1.97, O–Eu 2.08 | 0.52 | 0.00 | yes, though still falling |
| split | split | −391.0028 | −371.7319 | −3.969 | O–H 0.96 | O–Eu 2.00, H–Mg 2.06 | 1.50 | 0.00 | yes |
| whole | split | −390.9718 | −371.7319 | −3.938 | O–H 1.03 | H–Mg 1.92, O–Eu 2.10 | 0.34 | 0.00 | yes, though still falling |
| split | split | −390.3100 | −371.7319 | −3.276 | O–H 0.96 | O–Eu 1.98, H–Eu 2.02 | 1.88 | 0.00 | yes, though still falling |
| whole | whole | −389.4160 | −371.7319 | −2.382 | O–H 0.97, O–H 1.13 | O–Eu 2.29, H–Eu 2.43 | 1.35 | 0.00 | yes, though still falling |
| whole | split | −389.3380 | −371.7319 | −2.304 | O–H 1.14 | H–Eu 2.11, O–Eu 2.15 | 0.74 | 0.00 | yes, though still falling |
| whole | whole | −389.3218 | −371.7319 | −2.288 | O–H 0.97, O–H 1.10 | O–Eu 2.33, H–Eu 2.52 | 1.47 | 0.00 | yes, though still falling |
| whole | split | −389.1968 | −371.7319 | −2.163 | O–H 1.02 | H–Mg 1.73, O–Eu 2.37 | 0.67 | 0.00 | yes, though still falling |
| whole | whole | −389.1931 | −371.7319 | −2.159 | O–H 0.98, O–H 1.09 | O–Eu 2.32, H–Eu 2.53 | 1.52 | 0.00 | yes, though still falling |
| whole | whole | −388.9033 | −371.7319 | −1.869 | O–H 1.03, O–H 1.07 | O–Eu 2.19, H–Eu 2.38 | 1.18 | 0.00 | yes, though still falling |
| whole | split | −388.6779 | −371.7319 | −1.644 | O–H 0.99 | O–Eu 2.23, H–Eu 2.33 | 1.78 | 0.00 | yes, though still falling |
| whole | whole | −388.5332 | −371.7319 | −1.499 | O–H 0.99, O–H 1.02 | O–Eu 2.21, H–Eu 2.45 | 2.08 | 0.00 | yes, though still falling |
| whole | whole | −387.5873 | −371.7319 | −0.553 | O–H 0.94, O–H 1.08 | O–Eu 2.92, H–Eu 3.00 | 2.69 | 0.00 | yes, though still falling |
| whole | split | −387.5472 | −371.7319 | −0.513 | O–H 1.21 | O–Eu 2.35, H–Eu 2.58 | 0.94 | 0.00 | yes, though still falling |
| split | split | −381.4796 | −371.7319 | 5.554 | O–H 1.02 | H–Eu 3.78, O–Eu 4.52 | 4.24 | 0.00 | no: it left the face |

### CO₂

| Started | Ended | Energy (eV) | E_slab (eV) | Adsorption energy (eV) | Its bonds (Å) | Closest contacts (Å) | Height (Å) | Face's largest move (Å) | Counts |
| --- | --- | --- | --- | --- | --- | --- | --- | --- | --- |
| whole | whole | −403.3078 | −371.7319 | −6.819 | C–O 1.41, C–O 1.42 | O–Eu 2.23, C–Eu 2.36 | 0.62 | 0.00 | no: beyond the potential's range |
| whole | whole | −403.2856 | −371.7319 | −6.797 | C–O 1.41, C–O 1.42 | O–Eu 2.24, C–Eu 2.37 | 0.64 | 0.00 | no: beyond the potential's range |
| whole | whole | −402.2722 | −371.7319 | −5.783 | C–O 1.31, C–O 1.55 | O–Eu 2.20, C–Eu 2.61 | 0.79 | 0.00 | yes, though still falling |
| whole | split | −400.1250 | −371.7319 | −3.636 | C–O 1.36 | C–Eu 2.04, O–Eu 2.06 | 1.40 | 0.00 | yes, though still falling |
| whole | whole | −397.3961 | −371.7319 | −0.907 | C–O 1.26, C–O 1.47 | O–Eu 2.26, C–Eu 2.72 | 2.11 | 0.00 | yes, though still falling |
| whole | whole | −397.0474 | −371.7319 | −0.558 | C–O 1.24, C–O 1.26 | O–Eu 2.37, C–Eu 3.61 | 2.91 | 0.00 | yes, though still falling |
| whole | whole | −396.9548 | −371.7319 | −0.466 | C–O 1.20, C–O 1.24 | O–Eu 3.03, C–Eu 3.05 | 2.54 | 0.00 | yes, though still falling |
| whole | whole | −396.9324 | −371.7319 | −0.443 | C–O 1.19, C–O 1.20 | O–Eu 3.16, C–Eu 3.38 | 2.71 | 0.00 | yes, though still falling |
| whole | whole | −396.8569 | −371.7319 | −0.368 | C–O 1.17, C–O 1.24 | O–Eu 2.80, C–Eu 3.18 | 2.85 | 0.00 | yes, though still falling |
| whole | whole | −396.8424 | −371.7319 | −0.353 | C–O 1.17, C–O 1.18 | O–Eu 3.18, C–Eu 3.24 | 2.83 | 0.00 | yes, though still falling |
| whole | whole | −396.8121 | −371.7319 | −0.323 | C–O 1.17, C–O 1.18 | O–Eu 3.08, C–Eu 3.45 | 3.04 | 0.00 | yes, though still falling |
| whole | whole | −396.7740 | −371.7319 | −0.285 | C–O 1.16, C–O 1.18 | O–Eu 3.16, C–Eu 3.26 | 3.01 | 0.00 | yes, though still falling |
| whole | whole | −396.6755 | −371.7319 | −0.187 | C–O 1.17, C–O 1.19 | O–Eu 3.18, C–Eu 3.32 | 3.14 | 0.00 | yes, though still falling |
| whole | whole | −396.5660 | −371.7319 | −0.077 | C–O 1.17, C–O 1.18 | O–Eu 3.25, C–Eu 3.79 | 3.55 | 0.00 | yes, though still falling |

### CO

| Started | Ended | Energy (eV) | E_slab (eV) | Adsorption energy (eV) | Its bonds (Å) | Closest contacts (Å) | Height (Å) | Face's largest move (Å) | Counts |
| --- | --- | --- | --- | --- | --- | --- | --- | --- | --- |
| whole | whole | −392.6829 | −371.7319 | −4.911 | O–C 1.35 | C–Mg 2.15, O–Eu 2.22 | 0.51 | 0.00 | yes |
| whole | whole | −391.7366 | −371.7319 | −3.965 | O–C 1.25 | O–Eu 2.19, C–Eu 2.23 | 1.32 | 0.00 | yes, though still falling |
| whole | whole | −391.5302 | −371.7319 | −3.759 | O–C 1.60 | O–Eu 1.86, C–Eu 2.21 | 0.40 | 0.00 | yes, though still falling |
| whole | whole | −391.0480 | −371.7319 | −3.277 | O–C 1.30 | C–Eu 2.24, O–Eu 3.05 | 1.10 | 0.00 | yes, though still falling |
| whole | whole | −390.0488 | −371.7319 | −2.277 | O–C 1.26 | C–Eu 2.30, O–Eu 3.01 | 1.94 | 0.00 | yes, though still falling |
| whole | whole | −390.0403 | −371.7319 | −2.269 | O–C 1.20 | C–Eu 1.91, O–Eu 2.11 | 1.52 | 0.00 | yes, though still falling |
| whole | whole | −389.8768 | −371.7319 | −2.105 | O–C 1.20 | C–Eu 2.15, O–Eu 3.25 | 1.99 | 0.00 | yes, though still falling |
| whole | whole | −389.3915 | −371.7319 | −1.620 | O–C 1.38 | C–Eu 2.13, O–Eu 2.15 | 1.63 | 0.00 | yes, though still falling |
| whole | whole | −388.5062 | −371.7319 | −0.735 | O–C 1.29 | O–Eu 2.63, C–Eu 2.80 | 2.33 | 0.00 | yes, though still falling |
| whole | whole | −388.0603 | −371.7319 | −0.289 | O–C 1.16 | O–Eu 2.86, C–Eu 3.48 | 2.95 | 0.00 | yes, though still falling |
| whole | whole | −387.6836 | −371.7319 | 0.088 | O–C 1.15 | O–Eu 4.01, C–Eu 4.11 | 3.57 | 0.00 | yes, though still falling |
| whole | whole | −387.6229 | −371.7319 | 0.149 | O–C 1.13 | O–Eu 4.09, C–Eu 4.42 | 3.89 | 0.00 | yes, though still falling |
| whole | whole | −387.6012 | −371.7319 | 0.170 | O–C 1.14 | C–Eu 4.14, O–Eu 4.38 | 4.21 | 0.00 | yes, though still falling |
| whole | whole | −387.5979 | −371.7319 | 0.174 | O–C 1.13 | C–Eu 4.28, O–Eu 4.63 | 4.08 | 0.00 | yes, though still falling |

### NH₃

| Started | Ended | Energy (eV) | E_slab (eV) | Adsorption energy (eV) | Its bonds (Å) | Closest contacts (Å) | Height (Å) | Face's largest move (Å) | Counts |
| --- | --- | --- | --- | --- | --- | --- | --- | --- | --- |
| whole | split | −398.3648 | −371.7319 | −5.856 | N–H 1.06 | H–Mg 2.04, N–Eu 2.12 | −0.36 | 0.00 | yes, though still falling |
| whole | split | −397.7947 | −371.7319 | −5.286 | N–H 1.07 | H–Eu 2.01, N–Eu 2.12 | 0.36 | 0.00 | yes, though still falling |
| whole | split | −397.3205 | −371.7319 | −4.812 | N–H 1.04, N–H 1.04 | H–Eu 2.01, N–Eu 2.19 | 1.15 | 0.00 | yes |
| whole | split | −397.2161 | −371.7319 | −4.707 | N–H 1.03, N–H 1.04 | H–Mg 2.14, N–Eu 2.23 | 1.04 | 0.00 | yes, though still falling |
| whole | split | −396.3960 | −371.7319 | −3.887 | N–H 1.02, N–H 1.07 | H–Eu 2.01, N–Eu 2.30 | 1.34 | 0.00 | yes, though still falling |
| whole | split | −394.8723 | −371.7319 | −2.364 | N–H 0.97, N–H 1.06 | H–Eu 1.91, N–Eu 2.06 | 1.46 | 0.00 | yes, though still falling |
| whole | split | −394.6249 | −371.7319 | −2.116 | N–H 1.08, N–H 1.11 | H–Mg 1.96, N–Eu 2.36 | 1.21 | 0.00 | yes, though still falling |
| whole | whole | −394.5105 | −371.7319 | −2.002 | N–H 1.02, N–H 1.06, N–H 1.18 | N–Eu 2.26, H–Mg 2.29 | 1.20 | 0.00 | yes, though still falling |
| whole | whole | −394.4718 | −371.7319 | −1.963 | N–H 1.04, N–H 1.04, N–H 1.23 | H–Eu 2.21, N–Eu 2.24 | 1.34 | 0.00 | yes, though still falling |
| whole | whole | −394.3795 | −371.7319 | −1.871 | N–H 1.01, N–H 1.06, N–H 1.08 | N–Eu 2.19, H–Eu 2.37 | 1.55 | 0.00 | yes, though still falling |
| whole | whole | −394.2518 | −371.7319 | −1.743 | N–H 1.02, N–H 1.12, N–H 1.21 | H–Eu 2.08, N–Eu 2.30 | 1.39 | 0.00 | yes, though still falling |
| whole | whole | −394.1799 | −371.7319 | −1.671 | N–H 1.01, N–H 1.02, N–H 1.03 | N–Eu 2.27, H–Eu 2.60 | 2.33 | 0.00 | yes |
| whole | whole | −394.1606 | −371.7319 | −1.652 | N–H 1.02, N–H 1.02, N–H 1.02 | N–Eu 2.29, H–Eu 2.69 | 2.49 | 0.00 | yes |
| whole | whole | −392.8116 | −371.7319 | −0.303 | N–H 1.03, N–H 1.03, N–H 1.04 | H–Eu 2.62, N–Eu 3.53 | 3.04 | 0.00 | yes, though still falling |

For the most strongly bound try, NH₃, split, E = −398.3648 − (−371.7319) − (−20.7768) = −5.856 eV. The whole search took 11 minutes on a machine with 60 CPU cores.

## Result

| Molecule | PET-MAD (eV) | Closest contacts (Å) |
| --- | --- | --- |
| NH₃, split | −5.86 or lower | H–Mg 2.04, N–Eu 2.12 |
| CO₂ | −5.78 or lower | O–Eu 2.20, C–Eu 2.61 |
| H₂O, split | −5.19 or lower | H–Eu 2.01, O–Eu 2.17 |
| CO | −4.91 | C–Mg 2.15, O–Eu 2.22 |
| CO₂, split | −3.64 or lower | C–Eu 2.04, O–Eu 2.06 |
| H₂O | −2.38 or lower | O–Eu 2.29, H–Eu 2.43 |
| NH₃ | −2.00 or lower | N–Eu 2.26, H–Mg 2.29 |

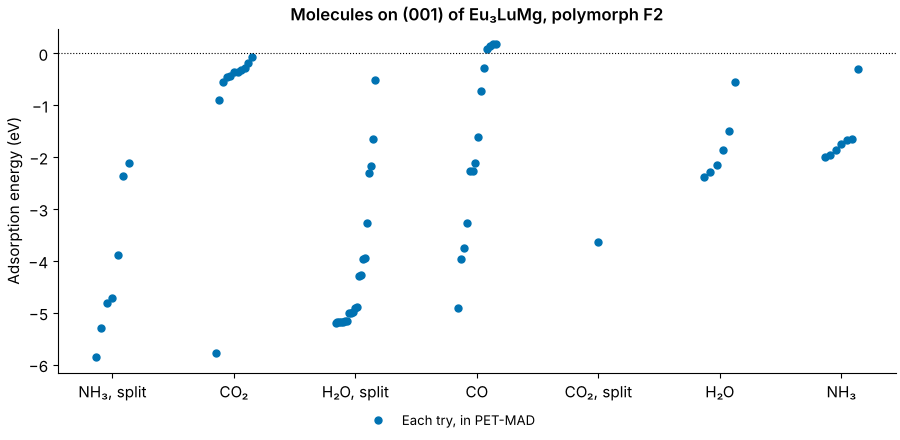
The adsorption energy at the end of each try that counts. Below zero the molecule is bound.

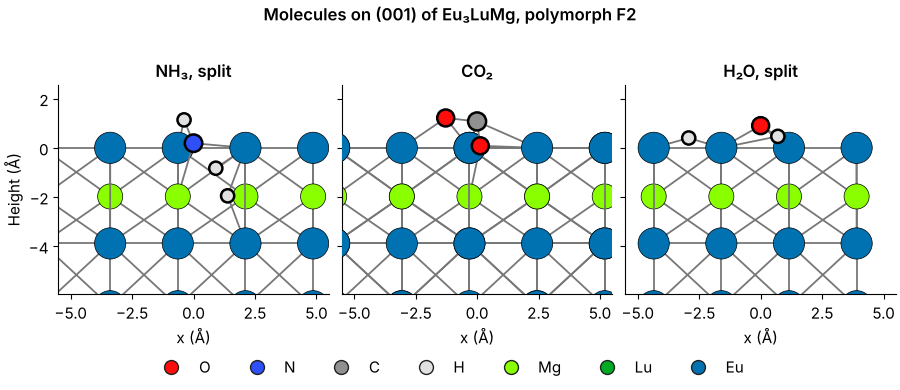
The geometries of the most strongly bound molecules in PET-MAD, seen along y, with a slice of the slab 7.2 Å deep. The molecule's atoms have heavy outlines and are drawn in front, and heights are from the face's outermost atom, which can lie outside the slice.

## Limits

These are static energies at 0 K for one molecule in each cell, with no zero-point energy or entropy. No barrier to splitting was calculated, and a search from random starts can miss the lowest site. Molecules with a spin, such as O₂, were left out, as PET-MAD has none. The lowest try of NH₃, split hadn't finished relaxing, so its energy is an upper bound in PET-MAD. The lowest try of CO₂ hadn't finished relaxing, so its energy is an upper bound in PET-MAD. The lowest try of H₂O, split hadn't finished relaxing, so its energy is an upper bound in PET-MAD. The lowest try of CO₂, split hadn't finished relaxing, so its energy is an upper bound in PET-MAD. The lowest try of H₂O hadn't finished relaxing, so its energy is an upper bound in PET-MAD. The lowest try of NH₃ hadn't finished relaxing, so its energy is an upper bound in PET-MAD. No try has a value in DFT, so these have no error bar.

## Warnings and later runs

These are from the report's output for this calculation, and apply here too.

PET-MAD usually overbinds CO₂. On other faces, DFT bound it more weakly in 95% of 257 checks, by a median of 0.15 eV, or 28%.
